# Raman spectra of a single crystal: Ca5Mg4H14S2, polymorph F1

The nominal charges in Ca5Mg4H14S2 are Ca +2, Mg +2, H -1 and S -2.

The state of this polymorph that was run is F1-1.

The modes are from r²SCAN+rVV10, and the response to a field from r²SCAN, in our DFT code.

A single crystal shows a mode's Raman tensor entry by entry. With the laser polarised along i and the analyser along j, a line's area goes as the square of the entry ij, summed over a degenerate mode's partners, times (ν₀ − ν)⁴ (n + 1)/ν, as in a powder. The tensors are those calculated for the Raman spectrum, in the Cartesian axes of the relaxed cell, and are printed in its log.

The largest area is that of the mode at 1310 cm⁻¹ (A) in the geometry yy, where the squared entry is 15.0260 Å⁴/amu. With that as 100, at 532 nm and 300 K, the areas are:

| cm⁻¹ | Symmetry | xx | yy | zz | yz | xz | xy |
| --- | --- | --- | --- | --- | --- | --- | --- |
| 71.9 | A | 5.0 | 0.0 | 16.9 | 3.0 | 0.5 | 0.4 |
| 101.0 | A | 1.7 | 8.7 | 2.0 | 0.1 | 1.1 | 0.0 |
| 102.3 | A | 0.0 | 0.2 | 0.4 | 0.0 | 0.0 | 0.2 |
| 107.4 | A | 10.8 | 46.8 | 19.5 | 0.9 | 0.3 | 0.0 |
| 112.4 | A | 0.5 | 4.4 | 0.3 | 0.8 | 0.9 | 0.1 |
| 120.4 | A | 0.0 | 0.5 | 0.0 | 0.0 | 1.1 | 0.8 |
| 121.7 | A | 1.6 | 7.0 | 1.3 | 0.0 | 0.8 | 1.1 |
| 123.9 | A | 0.6 | 1.0 | 3.6 | 0.1 | 2.8 | 3.5 |
| 129.5 | A | 0.0 | 0.0 | 8.9 | 0.0 | 0.0 | 0.3 |
| 135.8 | A | 0.6 | 0.6 | 0.6 | 0.1 | 0.2 | 2.3 |
| 137.3 | A | 2.7 | 1.2 | 0.2 | 0.0 | 0.1 | 0.2 |
| 139.4 | A | 1.2 | 2.6 | 7.0 | 0.5 | 0.0 | 1.7 |
| 142.0 | A | 0.0 | 0.6 | 0.1 | 0.2 | 0.0 | 1.7 |
| 146.8 | A | 10.4 | 0.4 | 2.1 | 1.0 | 0.0 | 0.2 |
| 148.6 | A | 0.1 | 2.3 | 0.4 | 0.0 | 3.6 | 0.3 |
| 152.5 | A | 0.5 | 12.7 | 4.1 | 0.0 | 1.0 | 0.9 |
| 156.3 | A | 1.6 | 0.1 | 0.1 | 0.0 | 1.0 | 0.0 |
| 159.4 | A | 0.4 | 0.4 | 0.1 | 0.0 | 1.9 | 0.0 |
| 162.2 | A | 0.0 | 0.5 | 0.5 | 0.0 | 0.0 | 4.9 |
| 163.0 | A | 0.1 | 1.3 | 2.8 | 0.0 | 1.4 | 0.0 |
| 165.6 | A | 0.0 | 0.9 | 1.2 | 0.2 | 0.1 | 0.3 |
| 169.5 | A | 7.2 | 13.4 | 15.4 | 0.6 | 0.1 | 0.2 |
| 170.2 | A | 6.0 | 1.0 | 1.0 | 1.6 | 0.1 | 0.0 |
| 173.3 | A | 1.9 | 0.2 | 0.3 | 1.1 | 2.0 | 0.0 |
| 174.9 | A | 1.2 | 7.3 | 2.5 | 1.3 | 0.4 | 0.4 |
| 175.9 | A | 5.5 | 29.7 | 5.0 | 4.2 | 0.1 | 0.9 |
| 180.3 | A | 7.6 | 15.1 | 36.2 | 0.1 | 0.2 | 0.5 |
| 185.7 | A | 8.4 | 0.1 | 4.4 | 1.1 | 0.0 | 0.0 |
| 186.6 | A | 1.0 | 13.8 | 2.4 | 0.0 | 0.1 | 0.1 |
| 187.8 | A | 0.7 | 13.8 | 3.7 | 0.1 | 0.1 | 0.5 |
| 194.0 | A | 0.3 | 7.2 | 11.4 | 1.2 | 0.3 | 1.6 |
| 195.7 | A | 9.9 | 10.7 | 0.1 | 1.9 | 0.0 | 2.1 |
| 201.6 | A | 5.8 | 18.0 | 6.1 | 0.1 | 0.3 | 0.4 |
| 202.8 | A | 0.6 | 5.1 | 8.1 | 0.0 | 1.9 | 0.3 |
| 206.2 | A | 0.1 | 5.4 | 0.8 | 1.5 | 1.1 | 1.9 |
| 207.9 | A | 5.8 | 30.0 | 4.4 | 0.1 | 0.0 | 1.8 |
| 211.7 | A | 0.7 | 22.6 | 16.5 | 1.5 | 0.9 | 4.1 |
| 215.3 | A | 0.0 | 0.1 | 2.0 | 0.1 | 1.0 | 2.1 |
| 217.6 | A | 0.5 | 1.7 | 0.0 | 0.8 | 0.1 | 1.6 |
| 223.8 | A | 0.4 | 2.1 | 1.3 | 0.4 | 2.3 | 0.0 |
| 225.3 | A | 0.9 | 0.2 | 7.6 | 0.2 | 4.3 | 6.3 |
| 226.7 | A | 0.2 | 2.1 | 0.7 | 2.9 | 0.6 | 1.3 |
| 233.3 | A | 4.9 | 4.0 | 10.9 | 0.1 | 2.7 | 1.2 |
| 233.6 | A | 1.3 | 1.0 | 16.8 | 4.5 | 0.6 | 1.1 |
| 239.9 | A | 20.4 | 20.0 | 62.9 | 1.1 | 0.0 | 0.8 |
| 246.5 | A | 5.4 | 3.3 | 4.7 | 0.8 | 0.1 | 2.3 |
| 248.1 | A | 29.5 | 81.9 | 66.5 | 3.5 | 0.1 | 0.0 |
| 257.5 | A | 8.6 | 0.8 | 11.0 | 0.0 | 0.5 | 0.2 |
| 264.2 | A | 0.4 | 2.0 | 0.0 | 0.5 | 0.0 | 0.2 |
| 267.9 | A | 0.4 | 0.5 | 0.2 | 0.0 | 0.0 | 0.1 |
| 270.4 | A | 0.0 | 9.8 | 1.8 | 0.7 | 0.5 | 0.6 |
| 274.6 | A | 0.2 | 0.1 | 0.1 | 0.0 | 0.2 | 0.7 |
| 281.2 | A | 4.9 | 0.0 | 1.7 | 0.1 | 0.1 | 0.2 |
| 283.5 | A | 0.0 | 1.6 | 0.0 | 0.7 | 0.0 | 0.0 |
| 286.1 | A | 0.0 | 3.7 | 0.0 | 0.0 | 0.2 | 0.0 |
| 290.5 | A | 0.8 | 0.1 | 0.6 | 0.7 | 0.1 | 0.0 |
| 297.8 | A | 5.2 | 0.1 | 0.0 | 2.1 | 0.0 | 0.0 |
| 304.6 | A | 0.6 | 0.0 | 0.0 | 0.6 | 0.0 | 0.0 |
| 306.8 | A | 20.6 | 2.1 | 8.1 | 6.5 | 0.1 | 0.0 |
| 309.6 | A | 1.5 | 2.6 | 0.1 | 0.0 | 0.0 | 0.0 |
| 317.4 | A | 11.6 | 9.4 | 6.2 | 0.0 | 0.0 | 0.0 |
| 318.8 | A | 6.9 | 0.7 | 0.3 | 0.1 | 0.0 | 0.0 |
| 325.1 | A | 0.3 | 25.0 | 0.3 | 0.5 | 0.0 | 0.0 |
| 410.1 | A | 29.8 | 7.3 | 3.1 | 0.1 | 0.2 | 0.0 |
| 440.1 | A | 8.4 | 9.4 | 9.8 | 4.2 | 0.0 | 0.0 |
| 471.3 | A | 0.6 | 0.0 | 2.4 | 0.2 | 1.8 | 0.6 |
| 517.5 | A | 21.4 | 0.4 | 15.8 | 11.3 | 0.1 | 0.2 |
| 537.5 | A | 32.7 | 19.6 | 60.5 | 0.2 | 0.0 | 0.0 |
| 559.1 | A | 16.1 | 15.8 | 31.1 | 0.7 | 0.0 | 0.0 |
| 605.6 | A | 10.4 | 5.3 | 0.7 | 2.2 | 0.3 | 0.2 |
| 632.9 | A | 0.4 | 1.6 | 0.4 | 0.1 | 4.0 | 1.7 |
| 643.7 | A | 11.5 | 38.8 | 0.6 | 9.5 | 1.0 | 0.6 |
| 676.1 | A | 36.8 | 70.7 | 73.1 | 3.3 | 0.1 | 0.0 |
| 680.5 | A | 80.4 | 31.5 | 19.1 | 6.4 | 0.0 | 0.0 |
| 696.3 | A | 0.3 | 0.1 | 5.5 | 0.2 | 4.4 | 3.6 |
| 710.1 | A | 2.0 | 1.1 | 25.4 | 0.3 | 1.9 | 0.1 |
| 724.3 | A | 34.0 | 5.5 | 2.0 | 1.0 | 0.4 | 0.1 |
| 729.8 | A | 0.8 | 0.8 | 0.0 | 0.1 | 1.1 | 0.3 |
| 737.8 | A | 0.6 | 1.9 | 5.4 | 1.8 | 0.1 | 0.2 |
| 740.2 | A | 0.0 | 0.7 | 3.4 | 0.5 | 3.6 | 0.2 |
| 756.9 | A | 0.3 | 2.2 | 5.8 | 2.4 | 0.8 | 0.0 |
| 762.9 | A | 0.5 | 7.1 | 2.2 | 0.7 | 0.0 | 0.1 |
| 775.8 | A | 0.3 | 0.5 | 0.0 | 0.1 | 0.2 | 9.3 |
| 799.7 | A | 3.4 | 10.7 | 19.5 | 0.4 | 0.1 | 0.0 |
| 803.1 | A | 5.6 | 0.0 | 1.4 | 0.1 | 0.3 | 0.1 |
| 808.3 | A | 2.6 | 0.0 | 0.1 | 0.2 | 0.4 | 8.2 |
| 817.3 | A | 0.2 | 1.4 | 0.0 | 0.5 | 8.9 | 1.2 |
| 822.3 | A | 1.7 | 9.8 | 6.5 | 0.7 | 5.2 | 2.7 |
| 828.7 | A | 22.0 | 13.5 | 26.5 | 1.3 | 0.3 | 0.6 |
| 843.3 | A | 10.1 | 14.4 | 0.2 | 0.0 | 0.2 | 0.3 |
| 848.1 | A | 1.0 | 0.3 | 1.5 | 3.5 | 0.7 | 2.8 |
| 852.0 | A | 4.7 | 15.6 | 6.2 | 0.2 | 1.8 | 0.0 |
| 866.5 | A | 1.5 | 0.1 | 0.0 | 6.7 | 0.0 | 0.0 |
| 875.9 | A | 0.0 | 0.3 | 0.1 | 0.1 | 1.4 | 6.1 |
| 880.1 | A | 1.4 | 0.6 | 1.2 | 5.3 | 0.4 | 1.3 |
| 886.9 | A | 6.0 | 2.9 | 0.3 | 0.3 | 0.1 | 1.7 |
| 898.9 | A | 0.1 | 10.8 | 3.7 | 0.0 | 0.1 | 3.4 |
| 902.3 | A | 8.2 | 13.6 | 3.1 | 2.8 | 1.2 | 1.1 |
| 910.5 | A | 0.0 | 0.8 | 2.2 | 0.3 | 1.4 | 1.7 |
| 915.9 | A | 4.4 | 0.6 | 0.0 | 1.2 | 0.4 | 0.0 |
| 921.4 | A | 8.4 | 0.0 | 6.4 | 0.7 | 0.5 | 0.0 |
| 935.0 | A | 0.1 | 0.0 | 3.0 | 0.6 | 3.5 | 0.1 |
| 936.5 | A | 22.7 | 0.2 | 4.5 | 0.3 | 0.7 | 0.0 |
| 939.0 | A | 0.1 | 0.4 | 2.3 | 0.2 | 5.6 | 2.3 |
| 952.4 | A | 2.9 | 0.0 | 0.0 | 0.8 | 1.2 | 0.1 |
| 953.4 | A | 5.9 | 14.4 | 6.4 | 1.3 | 0.3 | 0.1 |
| 967.4 | A | 0.9 | 27.0 | 14.4 | 4.8 | 0.1 | 0.1 |
| 969.0 | A | 0.4 | 5.7 | 5.3 | 0.0 | 0.3 | 0.3 |
| 988.9 | A | 0.0 | 1.0 | 8.2 | 0.0 | 0.5 | 0.3 |
| 1002.2 | A | 0.5 | 15.5 | 9.1 | 0.1 | 0.2 | 0.0 |
| 1005.1 | A | 1.5 | 2.9 | 0.5 | 0.1 | 0.0 | 0.1 |
| 1009.5 | A | 1.9 | 1.0 | 0.9 | 1.0 | 0.4 | 0.0 |
| 1013.3 | A | 1.1 | 1.6 | 0.2 | 0.4 | 0.0 | 1.0 |
| 1021.0 | A | 3.2 | 1.2 | 1.3 | 0.1 | 0.1 | 0.1 |
| 1030.3 | A | 3.0 | 6.9 | 13.1 | 0.6 | 0.0 | 0.0 |
| 1033.3 | A | 0.0 | 0.0 | 0.5 | 1.0 | 0.0 | 0.1 |
| 1039.9 | A | 12.3 | 0.1 | 1.9 | 2.1 | 0.1 | 0.2 |
| 1047.9 | A | 13.3 | 4.4 | 3.4 | 0.0 | 0.0 | 2.1 |
| 1054.0 | A | 2.5 | 1.8 | 2.4 | 0.2 | 0.4 | 0.5 |
| 1057.0 | A | 33.4 | 20.0 | 28.1 | 0.5 | 0.2 | 0.1 |
| 1065.0 | A | 5.3 | 0.8 | 0.5 | 0.1 | 0.1 | 0.0 |
| 1074.9 | A | 9.0 | 2.0 | 0.5 | 2.4 | 0.3 | 0.3 |
| 1079.8 | A | 3.8 | 25.7 | 1.0 | 1.5 | 0.0 | 0.1 |
| 1087.8 | A | 6.2 | 22.6 | 12.4 | 1.3 | 0.0 | 0.0 |
| 1093.2 | A | 1.8 | 0.1 | 0.2 | 0.4 | 0.0 | 0.2 |
| 1100.0 | A | 5.1 | 0.3 | 5.9 | 0.1 | 0.2 | 0.0 |
| 1111.9 | A | 0.0 | 0.1 | 0.1 | 0.1 | 0.3 | 0.1 |
| 1146.2 | A | 5.1 | 11.8 | 48.0 | 0.2 | 0.0 | 0.0 |
| 1148.7 | A | 5.4 | 10.4 | 2.6 | 0.2 | 0.0 | 0.1 |
| 1154.2 | A | 1.8 | 2.0 | 0.0 | 0.0 | 0.2 | 0.1 |
| 1156.1 | A | 11.1 | 0.9 | 1.7 | 1.1 | 0.3 | 0.2 |
| 1159.9 | A | 0.1 | 0.0 | 0.9 | 0.5 | 0.1 | 2.0 |
| 1175.5 | A | 0.7 | 0.4 | 3.2 | 1.8 | 0.0 | 0.2 |
| 1185.0 | A | 0.0 | 2.9 | 0.5 | 0.0 | 0.9 | 0.4 |
| 1204.3 | A | 7.1 | 20.4 | 1.4 | 0.5 | 0.1 | 0.0 |
| 1212.6 | A | 0.0 | 0.2 | 0.0 | 0.0 | 0.4 | 1.8 |
| 1228.3 | A | 26.5 | 17.2 | 18.2 | 8.9 | 0.0 | 0.2 |
| 1253.3 | A | 10.5 | 39.0 | 19.6 | 1.6 | 0.0 | 0.0 |
| 1261.5 | A | 0.1 | 18.8 | 2.5 | 5.1 | 0.0 | 0.0 |
| 1287.2 | A | 23.3 | 23.6 | 17.2 | 0.8 | 0.0 | 0.0 |
| 1293.4 | A | 2.8 | 3.9 | 6.2 | 0.2 | 0.0 | 0.0 |
| 1309.7 | A | 37.3 | 100.0 | 67.4 | 0.8 | 0.0 | 0.0 |
| 1321.8 | A | 3.1 | 0.0 | 2.5 | 1.5 | 0.0 | 0.0 |
| 1446.4 | A | 4.2 | 4.9 | 5.4 | 2.6 | 0.2 | 1.3 |
| 1488.2 | A | 17.5 | 11.2 | 29.8 | 18.3 | 0.0 | 0.4 |
| 1515.6 | A | 6.5 | 2.7 | 13.3 | 6.7 | 0.3 | 0.2 |
| 1659.3 | A | 0.1 | 0.1 | 0.3 | 0.0 | 2.1 | 0.1 |

The polar modes' values are for transverse waves, and a geometry that makes a longitudinal or an oblique wave would shift them.

The Raman tensors are static ones, which hold for a laser well below the crystal's electronic transitions. On its k-mesh, r²SCAN+rVV10 gives a gap of 3.15 eV and a smallest direct gap of 3.18 eV. The r²SCAN run for the field gives a gap of 3.16 eV on its own mesh. HSE06 gives 3.73 eV, on the mesh of its run in a field. The laser's 2.33 eV is 0.82 eV below the smallest calculated gap, where the approach to resonance can already strengthen some lines more than others.

These gaps are only a guide to where absorption starts, since semilocal functionals tend to make gaps too small, a k-mesh can miss the band edges, and excitons are left out. The modes' frequencies and symmetries don't depend on the laser, but the strengths are those of scattering far from resonance, and a spectrum measured with this laser may have different ones.

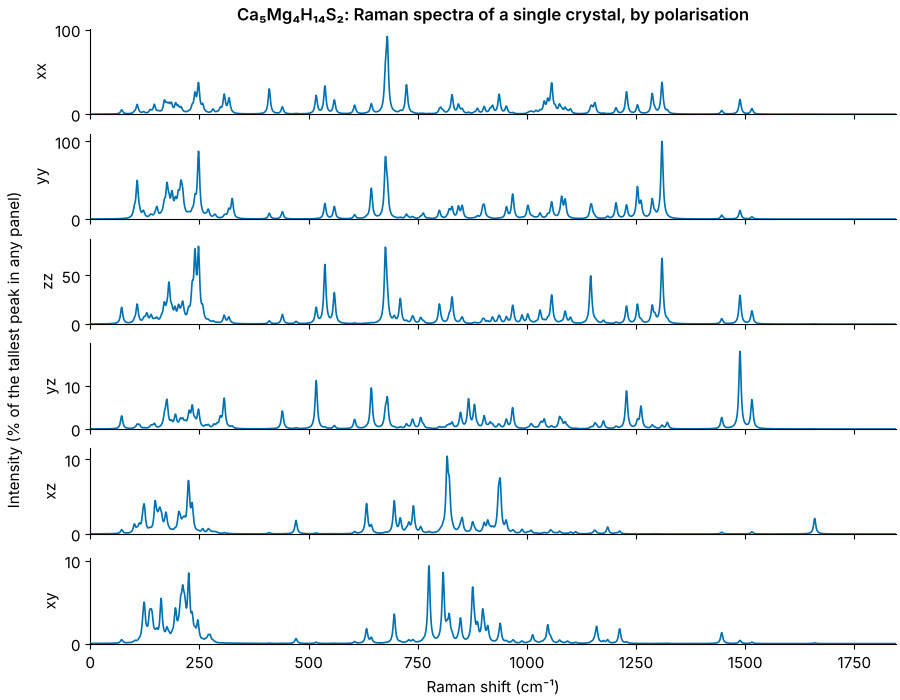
The Raman spectra of a single crystal of polymorph F1 of Ca5Mg4H14S2 at 532 nm and 300 K, with resonance left out. Each panel's two letters are the Cartesian axes along which the incoming and the scattered light are polarised, and each has its own scale. Lines are drawn 6 cm⁻¹ wide.
